# Absorption with the atoms in motion: Y2Si3Se3F30, polymorph F2

The nominal charges in Y2Si3Se3F30 are Y +3, Si +4, Se +4 and F -1.

## Absorption with the atoms in motion, of Y2Si3Se3F30 in polymorph F2

Structure: F2-1 (P1), 38 atoms; these results are for that ordering alone

Displacing a supercell's atoms lets light drive transitions that the static crystal forbids, by momentum or by symmetry, and it shifts and smears the allowed ones. So the independent-particle spectrum of the main supercell of 114 atoms, from the calculation of the gap against temperature, is compared at rest and as displaced for 300 K. Each is VASP's, in r²SCAN+rVV10 at the held density, on a 3×2×2 mesh of 6 distinct wave vectors, with Gaussians of 0.1 eV. It is used up to 9.53 eV, within which the empty bands cover every transition. The density comes from one wave vector and the mesh need not have the crystal's symmetry, so directions that should be alike can differ a little.

### At rest

The least gap on the mesh is 5.5290 eV. VASP printed these diagonal components:

```
  frequency dependent IMAGINARY DIELECTRIC FUNCTION (independent particle, no local field effects) density-density
     E(ev)      X         Y         Z
    4.000000    0.000000    0.000000    0.000000
    4.100000    0.000000    0.000000    0.000000
    4.200000    0.000000    0.000000    0.000000
    4.300000    0.000000    0.000000    0.000000
    4.400000    0.000000    0.000000    0.000000
    4.500000    0.000000    0.000000    0.000000
    4.600000    0.000000    0.000000    0.000000
    4.700000    0.000000    0.000000    0.000000
    4.800000    0.000000    0.000000    0.000000
    4.900000    0.000000    0.000000    0.000000
    5.000000    0.000000    0.000000    0.000000
    5.100000    0.000000    0.000000    0.000000
    5.200000    0.000001    0.000000    0.000001
    5.300000    0.000278    0.000195    0.000288
    5.400000    0.016916    0.012957    0.017633
    5.500000    0.159537    0.137903    0.172530
    5.600000    0.284755    0.264713    0.328586
    5.700000    0.350397    0.508895    0.292130
    5.800000    0.910902    1.617366    0.592504
    5.900000    0.775738    1.203300    0.883061
    6.000000    0.318790    0.412074    0.741964
    6.100000    0.403713    0.473578    0.783206
    6.200000    0.457350    0.659977    0.951504
    6.300000    0.221527    0.374503    0.549911
    6.400000    0.178405    0.317157    0.401390
    6.500000    0.559203    0.348914    0.427586
    6.600000    1.491181    0.296402    0.429933
    6.700000    1.262253    0.321014    0.360679
    6.800000    0.738450    0.629869    0.345915
    6.900000    1.024377    1.493005    0.458302
    7.000000    1.109602    2.801653    0.602932
    7.100000    0.976519    3.341444    0.531511
    7.200000    0.936376    3.300838    0.520735
    7.300000    0.758292    1.952488    0.530704
    7.400000    0.713810    1.273143    0.596432
    7.500000    0.851976    1.374864    0.792062
    7.600000    0.920329    1.494894    1.030831
    7.700000    0.844206    1.408962    1.098498
    7.800000    0.679064    1.057436    1.081408
    7.900000    0.524369    1.124785    1.452733
    8.000000    0.717941    1.669154    3.354825
    8.100000    0.714419    1.928662    4.046974
    8.200000    0.411854    1.471646    2.408863
    8.300000    0.386261    1.008474    1.766801
    8.400000    0.439992    0.760309    1.509972
    8.500000    0.427526    0.813629    1.500794
    8.600000    0.488652    1.037146    1.488326
    8.700000    0.588111    1.055213    1.218973
    8.800000    0.618133    0.940251    0.956986
    8.900000    0.688791    0.981155    0.886025
    9.000000    0.766496    1.143133    0.989557
    9.100000    0.795164    1.240613    1.089387
    9.200000    0.934551    1.350176    1.092361
    9.300000    1.055677    1.507309    1.149526
    9.400000    1.097192    1.538836    1.129902
    9.500000    1.127716    1.326207    1.049744
```

### At 300 K, pattern 1, forward

The least gap on the mesh is 4.4837 eV. VASP printed these diagonal components:

```
  frequency dependent IMAGINARY DIELECTRIC FUNCTION (independent particle, no local field effects) density-density
     E(ev)      X         Y         Z
    4.000000    0.000000    0.000000    0.000000
    4.100000    0.000000    0.000000    0.000000
    4.200000    0.000000    0.000000    0.000000
    4.300000    0.000009    0.000011    0.000005
    4.400000    0.000170    0.000167    0.000094
    4.500000    0.001530    0.000394    0.001128
    4.600000    0.006333    0.000965    0.005136
    4.700000    0.004547    0.003386    0.004494
    4.800000    0.002917    0.004071    0.003371
    4.900000    0.029249    0.013703    0.026457
    5.000000    0.057395    0.021285    0.051070
    5.100000    0.032944    0.031651    0.041694
    5.200000    0.034818    0.066051    0.064728
    5.300000    0.069482    0.159439    0.119256
    5.400000    0.162331    0.342547    0.225095
    5.500000    0.208145    0.436726    0.298928
    5.600000    0.230153    0.425120    0.406220
    5.700000    0.347292    0.417406    0.477022
    5.800000    0.273411    0.572665    0.390460
    5.900000    0.537404    1.104022    0.415555
    6.000000    0.939706    1.172862    0.519350
    6.100000    0.863713    0.800922    0.677259
    6.200000    0.770476    0.758866    0.896823
    6.300000    0.817617    0.931517    1.017992
    6.400000    0.686818    1.094473    0.764961
    6.500000    0.770113    1.053146    0.677730
    6.600000    0.835909    0.910012    0.670991
    6.700000    0.801432    0.779823    0.633375
    6.800000    0.875634    0.731668    0.599358
    6.900000    0.902892    0.987244    0.669828
    7.000000    0.947684    1.420509    0.674763
    7.100000    0.759646    1.325210    0.553773
    7.200000    0.774422    1.425777    0.537887
    7.300000    0.742422    1.398099    0.576962
    7.400000    0.647049    1.374931    0.814985
    7.500000    0.567800    1.604553    1.049173
    7.600000    0.577465    1.604588    1.325532
    7.700000    0.622588    1.382225    1.513110
    7.800000    0.721310    1.738802    1.971329
    7.900000    0.955156    2.829913    3.414113
    8.000000    0.792736    2.292351    3.077785
    8.100000    0.624251    1.633370    2.022725
    8.200000    0.626100    1.336479    1.746230
    8.300000    0.610577    1.103400    1.385951
    8.400000    0.538683    1.011852    1.255829
    8.500000    0.475315    0.885106    1.240842
    8.600000    0.529151    0.868849    1.187109
    8.700000    0.642871    0.965428    1.291677
    8.800000    0.687231    1.078541    1.245886
    8.900000    0.746281    1.124378    1.009254
    9.000000    0.839088    1.135069    0.970175
    9.100000    0.932927    1.159634    1.053752
    9.200000    0.910622    1.129278    1.049746
    9.300000    0.908126    1.131482    0.943062
    9.400000    0.934909    1.132230    0.951030
    9.500000    0.945808    1.164190    1.008837
```

### At 300 K, pattern 1, reversed

The least gap on the mesh is 4.5657 eV. VASP printed these diagonal components:

```
  frequency dependent IMAGINARY DIELECTRIC FUNCTION (independent particle, no local field effects) density-density
     E(ev)      X         Y         Z
    4.000000    0.000000    0.000000    0.000000
    4.100000    0.000000    0.000000    0.000000
    4.200000    0.000000    0.000000    0.000000
    4.300000    0.000001    0.000000    0.000000
    4.400000    0.000040    0.000009    0.000041
    4.500000    0.000465    0.000101    0.000600
    4.600000    0.001561    0.000268    0.001652
    4.700000    0.002832    0.006755    0.001571
    4.800000    0.005493    0.075433    0.004783
    4.900000    0.011618    0.123593    0.015860
    5.000000    0.009190    0.057965    0.028990
    5.100000    0.022737    0.165414    0.066352
    5.200000    0.184675    0.717220    0.303369
    5.300000    0.576060    0.956344    0.617208
    5.400000    0.656879    0.631920    0.572501
    5.500000    0.404744    0.495121    0.422103
    5.600000    0.370794    0.623587    0.579712
    5.700000    0.616625    0.710217    0.905455
    5.800000    0.552600    0.652204    0.841415
    5.900000    0.345060    0.545234    0.532878
    6.000000    0.504995    0.876433    0.542062
    6.100000    0.804810    1.163817    0.580398
    6.200000    0.702384    1.396952    0.529990
    6.300000    0.646690    1.262297    0.513328
    6.400000    0.820052    1.110271    0.482419
    6.500000    0.983744    0.987462    0.498271
    6.600000    1.204562    0.901467    0.571211
    6.700000    1.004121    1.068046    0.611395
    6.800000    0.900255    1.342424    0.611728
    6.900000    1.081609    1.798151    0.646753
    7.000000    0.943623    1.594192    0.801396
    7.100000    0.888901    1.745544    0.882764
    7.200000    0.961685    2.394149    1.154620
    7.300000    0.938404    2.137820    1.479783
    7.400000    0.967868    1.612389    1.374367
    7.500000    0.889039    1.349999    1.188754
    7.600000    0.870649    1.266133    1.253174
    7.700000    0.783077    1.233026    1.541635
    7.800000    0.699110    1.264953    1.695560
    7.900000    0.772333    1.699110    2.128593
    8.000000    0.794699    2.153496    2.445036
    8.100000    0.707396    1.626806    2.042781
    8.200000    0.752704    1.160121    1.630852
    8.300000    0.783020    1.153283    1.421953
    8.400000    0.762635    1.284317    1.385985
    8.500000    0.836114    1.332133    1.462371
    8.600000    0.875706    1.269947    1.427783
    8.700000    0.842279    1.218279    1.326923
    8.800000    0.847196    1.179578    1.188159
    8.900000    0.793471    1.144702    1.099378
    9.000000    0.722880    1.101532    1.100679
    9.100000    0.709268    1.050709    1.075412
    9.200000    0.777568    1.045203    1.073936
    9.300000    0.902869    1.151162    1.153419
    9.400000    0.992937    1.206617    1.187538
    9.500000    0.995136    1.200984    1.142915
```

### At 300 K, pattern 2, forward

The least gap on the mesh is 4.9378 eV. VASP printed these diagonal components:

```
  frequency dependent IMAGINARY DIELECTRIC FUNCTION (independent particle, no local field effects) density-density
     E(ev)      X         Y         Z
    4.000000    0.000000    0.000000    0.000000
    4.100000    0.000000    0.000000    0.000000
    4.200000    0.000000    0.000000    0.000000
    4.300000    0.000000    0.000000    0.000000
    4.400000    0.000000    0.000000    0.000000
    4.500000    0.000000    0.000000    0.000000
    4.600000    0.000000    0.000000    0.000000
    4.700000    0.000003    0.000001    0.000001
    4.800000    0.000156    0.000036    0.000029
    4.900000    0.001098    0.000472    0.000270
    5.000000    0.005317    0.014476    0.006070
    5.100000    0.083548    0.235619    0.090366
    5.200000    0.369759    0.825430    0.271402
    5.300000    0.363181    0.657316    0.222359
    5.400000    0.321387    0.358231    0.243466
    5.500000    0.565610    0.366782    0.424013
    5.600000    0.539571    0.428869    0.552231
    5.700000    0.332900    0.608228    0.582165
    5.800000    0.282099    0.617412    0.521228
    5.900000    0.454076    0.646110    0.529034
    6.000000    0.575901    0.618613    0.608916
    6.100000    0.567073    0.496790    0.735380
    6.200000    0.536547    0.604954    0.801058
    6.300000    0.460210    0.780295    0.811882
    6.400000    0.799866    1.160753    0.694004
    6.500000    1.193902    1.596991    0.585214
    6.600000    1.419995    2.020428    0.624589
    6.700000    0.952594    1.883243    0.656008
    6.800000    0.558999    2.421124    0.770302
    6.900000    0.741632    2.856117    0.985249
    7.000000    0.931827    2.215841    0.935375
    7.100000    0.897747    1.659424    0.818242
    7.200000    0.840232    1.437799    0.726783
    7.300000    0.671949    1.304253    0.890152
    7.400000    0.514683    1.194475    1.145482
    7.500000    0.588485    1.118576    1.640136
    7.600000    0.795801    1.133992    1.979886
    7.700000    0.871165    1.242358    1.954736
    7.800000    0.788840    1.331583    1.811188
    7.900000    0.805394    1.199998    1.753203
    8.000000    0.869086    0.988636    1.900605
    8.100000    0.823796    1.102926    1.985451
    8.200000    0.778377    1.417965    1.980960
    8.300000    0.752291    1.400082    1.711493
    8.400000    0.770080    1.260860    1.570801
    8.500000    0.794845    1.261840    1.461786
    8.600000    0.815538    1.312202    1.361604
    8.700000    0.855968    1.393072    1.301771
    8.800000    0.889087    1.498797    1.170982
    8.900000    0.981265    1.479061    1.211293
    9.000000    1.000977    1.316413    1.338559
    9.100000    0.956848    1.289626    1.373286
    9.200000    0.958610    1.232553    1.247414
    9.300000    0.950390    1.155925    1.217668
    9.400000    0.944161    1.157802    1.270941
    9.500000    0.922211    1.093770    1.296556
```

### At 300 K, pattern 2, reversed

The least gap on the mesh is 4.9753 eV. VASP printed these diagonal components:

```
  frequency dependent IMAGINARY DIELECTRIC FUNCTION (independent particle, no local field effects) density-density
     E(ev)      X         Y         Z
    4.000000    0.000000    0.000000    0.000000
    4.100000    0.000000    0.000000    0.000000
    4.200000    0.000000    0.000000    0.000000
    4.300000    0.000000    0.000000    0.000000
    4.400000    0.000000    0.000000    0.000000
    4.500000    0.000000    0.000000    0.000000
    4.600000    0.000000    0.000000    0.000000
    4.700000    0.000000    0.000000    0.000002
    4.800000    0.000027    0.000024    0.000165
    4.900000    0.000362    0.000352    0.002389
    5.000000    0.001060    0.001780    0.005719
    5.100000    0.005559    0.014292    0.005691
    5.200000    0.033909    0.036165    0.034476
    5.300000    0.229383    0.120370    0.237182
    5.400000    0.484413    0.314814    0.434046
    5.500000    0.333585    0.368039    0.339306
    5.600000    0.426328    0.581077    0.530627
    5.700000    1.118457    0.812025    0.822779
    5.800000    1.072112    1.025368    0.714557
    5.900000    0.899664    0.988636    0.713298
    6.000000    0.932593    0.871547    0.668609
    6.100000    0.481460    0.596965    0.467368
    6.200000    0.385121    0.717622    0.431525
    6.300000    0.629243    0.975286    0.429110
    6.400000    0.774795    1.219676    0.396317
    6.500000    0.595385    1.307499    0.409239
    6.600000    0.657191    1.475161    0.476286
    6.700000    0.651559    1.003155    0.423540
    6.800000    0.579915    0.680659    0.403385
    6.900000    0.694421    0.716265    0.460286
    7.000000    0.663892    0.976355    0.577177
    7.100000    0.638251    1.384689    0.665267
    7.200000    0.775387    1.397216    0.728233
    7.300000    1.049038    1.803883    1.071913
    7.400000    1.001487    1.887012    1.157839
    7.500000    0.705656    1.312696    1.189457
    7.600000    0.704193    1.496828    1.263144
    7.700000    0.781347    1.539656    1.384849
    7.800000    0.807566    1.371266    1.669151
    7.900000    0.661164    1.232454    1.817644
    8.000000    0.692796    1.689414    2.031829
    8.100000    0.591087    1.973009    2.000500
    8.200000    0.530095    1.582326    1.651095
    8.300000    0.555291    1.291844    1.437293
    8.400000    0.579872    1.323669    1.528097
    8.500000    0.605813    1.303195    1.554641
    8.600000    0.628962    1.267546    1.463923
    8.700000    0.698991    1.305572    1.479956
    8.800000    0.782422    1.297779    1.344541
    8.900000    0.798403    1.306224    1.211908
    9.000000    0.833679    1.264907    1.174742
    9.100000    0.945523    1.222865    1.146539
    9.200000    0.938743    1.214594    1.207985
    9.300000    0.965998    1.214334    1.367033
    9.400000    1.069807    1.327590    1.338854
    9.500000    1.061068    1.354776    1.138789
```

### The onset and the weight

VASP's data file has the same curves more finely. Averaged over the three directions, over steps of 0.02 eV, and over each pair of arrangements, they are:

```
E (eV), at rest, pattern 1, pattern 2
4.40 0.0000 0.0001 0.0000
4.42 0.0000 0.0001 0.0000
4.44 0.0000 0.0002 0.0000
4.46 0.0000 0.0003 0.0000
4.48 0.0000 0.0005 0.0000
4.50 0.0000 0.0007 0.0000
4.52 0.0000 0.0010 0.0000
4.54 0.0000 0.0014 0.0000
4.56 0.0000 0.0018 0.0000
4.58 0.0000 0.0022 0.0000
4.60 0.0000 0.0027 0.0000
4.62 0.0000 0.0030 0.0000
4.64 0.0000 0.0032 0.0000
4.66 0.0000 0.0034 0.0000
4.68 0.0000 0.0036 0.0000
4.70 0.0000 0.0040 0.0000
4.72 0.0000 0.0048 0.0000
4.74 0.0000 0.0062 0.0000
4.76 0.0000 0.0086 0.0000
4.78 0.0000 0.0119 0.0000
4.80 0.0000 0.0160 0.0001
4.82 0.0000 0.0208 0.0001
4.84 0.0000 0.0256 0.0002
4.86 0.0000 0.0301 0.0004
4.88 0.0000 0.0339 0.0006
4.90 0.0000 0.0367 0.0008
4.92 0.0000 0.0385 0.0012
4.94 0.0000 0.0393 0.0016
4.96 0.0000 0.0393 0.0023
4.98 0.0000 0.0387 0.0036
5.00 0.0000 0.0377 0.0059
5.02 0.0000 0.0369 0.0100
5.04 0.0000 0.0374 0.0174
5.06 0.0000 0.0405 0.0293
5.08 0.0000 0.0477 0.0475
5.10 0.0000 0.0606 0.0730
5.12 0.0000 0.0804 0.1059
5.14 0.0000 0.1079 0.1448
5.16 0.0000 0.1428 0.1867
5.18 0.0000 0.1838 0.2270
5.20 0.0000 0.2285 0.2612
5.22 0.0000 0.2742 0.2859
5.24 0.0000 0.3179 0.3000
5.26 0.0000 0.3571 0.3052
5.28 0.0001 0.3901 0.3054
5.30 0.0003 0.4158 0.3052
5.32 0.0007 0.4335 0.3083
5.34 0.0017 0.4432 0.3164
5.36 0.0039 0.4452 0.3290
5.38 0.0083 0.4408 0.3441
5.40 0.0162 0.4317 0.3593
5.42 0.0294 0.4200 0.3723
5.44 0.0497 0.4073 0.3822
5.46 0.0782 0.3951 0.3891
5.48 0.1146 0.3848 0.3943
5.50 0.1567 0.3779 0.3997
5.52 0.2004 0.3762 0.4080
5.54 0.2400 0.3812 0.4216
5.56 0.2702 0.3938 0.4426
5.58 0.2875 0.4136 0.4723
5.60 0.2921 0.4395 0.5102
5.62 0.2885 0.4694 0.5545
5.64 0.2850 0.5008 0.6015
5.66 0.2928 0.5313 0.6464
5.68 0.3234 0.5581 0.6844
5.70 0.3861 0.5784 0.7120
5.72 0.4847 0.5899 0.7276
5.74 0.6151 0.5911 0.7321
5.76 0.7644 0.5823 0.7278
5.78 0.9126 0.5661 0.7179
5.80 1.0375 0.5473 0.7055
5.82 1.1197 0.5320 0.6939
5.84 1.1482 0.5255 0.6862
5.86 1.1227 0.5315 0.6850
5.88 1.0526 0.5505 0.6917
5.90 0.9533 0.5805 0.7053
5.92 0.8412 0.6171 0.7222
5.94 0.7307 0.6562 0.7365
5.96 0.6318 0.6940 0.7418
5.98 0.5511 0.7286 0.7339
6.00 0.4925 0.7589 0.7120
6.02 0.4584 0.7839 0.6791
6.04 0.4500 0.8025 0.6413
6.06 0.4660 0.8137 0.6052
6.08 0.5029 0.8173 0.5765
6.10 0.5538 0.8150 0.5582
6.12 0.6093 0.8105 0.5506
6.14 0.6589 0.8084 0.5518
6.16 0.6928 0.8126 0.5587
6.18 0.7036 0.8246 0.5685
6.20 0.6880 0.8427 0.5795
6.22 0.6476 0.8619 0.5920
6.24 0.5879 0.8766 0.6070
6.26 0.5175 0.8822 0.6265
6.28 0.4463 0.8775 0.6513
6.30 0.3829 0.8647 0.6812
6.32 0.3337 0.8487 0.7147
6.34 0.3019 0.8346 0.7494
6.36 0.2875 0.8261 0.7829
6.38 0.2879 0.8240 0.8136
6.40 0.2994 0.8266 0.8407
6.42 0.3182 0.8306 0.8640
6.44 0.3418 0.8332 0.8842
6.46 0.3699 0.8330 0.9031
6.48 0.4038 0.8308 0.9235
6.50 0.4459 0.8286 0.9485
6.52 0.4979 0.8287 0.9806
6.54 0.5591 0.8321 1.0191
6.56 0.6250 0.8383 1.0592
6.58 0.6877 0.8448 1.0928
6.60 0.7378 0.8487 1.1109
6.62 0.7667 0.8481 1.1069
6.64 0.7695 0.8426 1.0800
6.66 0.7462 0.8338 1.0351
6.68 0.7025 0.8242 0.9812
6.70 0.6481 0.8166 0.9290
6.72 0.5947 0.8127 0.8876
6.74 0.5536 0.8131 0.8632
6.76 0.5337 0.8181 0.8585
6.78 0.5399 0.8281 0.8729
6.80 0.5729 0.8440 0.9031
6.82 0.6295 0.8669 0.9434
6.84 0.7046 0.8975 0.9870
6.86 0.7925 0.9345 1.0267
6.88 0.8891 0.9749 1.0570
6.90 0.9922 1.0140 1.0749
6.92 1.1005 1.0468 1.0806
6.94 1.2118 1.0691 1.0770
6.96 1.3213 1.0787 1.0684
6.98 1.4212 1.0760 1.0587
7.00 1.5032 1.0633 1.0502
7.02 1.5610 1.0452 1.0433
7.04 1.5941 1.0272 1.0371
7.06 1.6082 1.0151 1.0300
7.08 1.6127 1.0140 1.0212
7.10 1.6168 1.0269 1.0106
7.12 1.6247 1.0538 0.9992
7.14 1.6341 1.0914 0.9890
7.16 1.6371 1.1339 0.9817
7.18 1.6233 1.1745 0.9797
7.20 1.5841 1.2074 0.9848
7.22 1.5160 1.2290 0.9988
7.24 1.4218 1.2385 1.0225
7.26 1.3099 1.2371 1.0549
7.28 1.1923 1.2274 1.0930
7.30 1.0816 1.2121 1.1315
7.32 0.9883 1.1940 1.1637
7.34 0.9190 1.1755 1.1834
7.36 0.8763 1.1583 1.1869
7.38 0.8588 1.1437 1.1742
7.40 0.8621 1.1321 1.1499
7.42 0.8805 1.1234 1.1211
7.44 0.9081 1.1170 1.0961
7.46 0.9402 1.1124 1.0813
7.48 0.9734 1.1093 1.0804
7.50 1.0063 1.1084 1.0932
7.52 1.0382 1.1105 1.1165
7.54 1.0692 1.1162 1.1458
7.56 1.0988 1.1255 1.1763
7.58 1.1257 1.1372 1.2046
7.60 1.1482 1.1495 1.2287
7.62 1.1637 1.1603 1.2481
7.64 1.1696 1.1683 1.2636
7.66 1.1638 1.1731 1.2761
7.68 1.1458 1.1761 1.2866
7.70 1.1167 1.1795 1.2956
7.72 1.0798 1.1865 1.3029
7.74 1.0393 1.2015 1.3076
7.76 0.9999 1.2299 1.3087
7.78 0.9658 1.2777 1.3051
7.80 0.9400 1.3503 1.2963
7.82 0.9248 1.4500 1.2834
7.84 0.9225 1.5739 1.2684
7.86 0.9363 1.7119 1.2548
7.88 0.9718 1.8482 1.2462
7.90 1.0363 1.9642 1.2456
7.92 1.1379 2.0438 1.2549
7.94 1.2824 2.0773 1.2740
7.96 1.4688 2.0635 1.3008
7.98 1.6863 2.0090 1.3316
8.00 1.9126 1.9250 1.3618
8.02 2.1169 1.8242 1.3873
8.04 2.2669 1.7183 1.4053
8.06 2.3384 1.6161 1.4151
8.08 2.3221 1.5235 1.4170
8.10 2.2265 1.4438 1.4125
8.12 2.0748 1.3774 1.4029
8.14 1.8968 1.3233 1.3889
8.16 1.7199 1.2791 1.3709
8.18 1.5625 1.2418 1.3488
8.20 1.4324 1.2089 1.3233
8.22 1.3283 1.1785 1.2953
8.24 1.2440 1.1497 1.2663
8.26 1.1727 1.1226 1.2382
8.28 1.1100 1.0979 1.2128
8.30 1.0543 1.0767 1.1917
8.32 1.0062 1.0601 1.1764
8.34 0.9670 1.0486 1.1674
8.36 0.9374 1.0421 1.1647
8.38 0.9168 1.0397 1.1671
8.40 0.9038 1.0400 1.1722
8.42 0.8967 1.0413 1.1773
8.44 0.8942 1.0425 1.1798
8.46 0.8961 1.0427 1.1781
8.48 0.9027 1.0413 1.1723
8.50 0.9143 1.0386 1.1636
8.52 0.9308 1.0349 1.1542
8.54 0.9507 1.0311 1.1461
8.56 0.9717 1.0279 1.1410
8.58 0.9905 1.0262 1.1396
8.60 1.0042 1.0266 1.1418
8.62 1.0103 1.0291 1.1470
8.64 1.0076 1.0334 1.1540
8.66 0.9964 1.0386 1.1614
8.68 0.9778 1.0438 1.1679
8.70 0.9539 1.0478 1.1724
8.72 0.9273 1.0500 1.1742
8.74 0.9005 1.0501 1.1734
8.76 0.8756 1.0480 1.1706
8.78 0.8546 1.0439 1.1670
8.80 0.8388 1.0376 1.1640
8.82 0.8293 1.0294 1.1625
8.84 0.8262 1.0195 1.1625
8.86 0.8293 1.0083 1.1635
8.88 0.8382 0.9968 1.1645
8.90 0.8523 0.9864 1.1646
8.92 0.8706 0.9782 1.1633
8.94 0.8924 0.9733 1.1610
8.96 0.9166 0.9719 1.1584
8.98 0.9418 0.9739 1.1562
9.00 0.9662 0.9783 1.1549
9.02 0.9882 0.9839 1.1547
9.04 1.0066 0.9893 1.1551
9.06 1.0210 0.9936 1.1558
9.08 1.0322 0.9961 1.1562
9.10 1.0418 0.9969 1.1557
9.12 1.0520 0.9963 1.1539
9.14 1.0648 0.9953 1.1506
9.16 1.0814 0.9946 1.1456
9.18 1.1020 0.9953 1.1395
9.20 1.1258 0.9978 1.1334
9.22 1.1513 1.0023 1.1287
9.24 1.1767 1.0084 1.1270
9.26 1.2003 1.0157 1.1292
9.28 1.2208 1.0236 1.1355
9.30 1.2372 1.0317 1.1453
9.32 1.2491 1.0395 1.1570
9.34 1.2565 1.0471 1.1686
9.36 1.2598 1.0543 1.1780
9.38 1.2592 1.0612 1.1836
9.40 1.2551 1.0675 1.1846
9.42 1.2471 1.0730 1.1810
9.44 1.2348 1.0771 1.1738
9.46 1.2174 1.0792 1.1645
9.48 1.1948 1.0789 1.1543
9.50 1.1677 1.0762 1.1446
```

Each is summed from zero, a row standing for 0.01 eV on either side, and the table gives the photon energy by which the area reaches each value. Areas are used since the mesh leaves spikes in the curve itself.

| Area under ε₂ from zero (eV) | Reached at rest by (eV) | At 300 K, pattern 1 (eV) | At 300 K, pattern 2 (eV) | Shift (meV) |
| --- | --- | --- | --- | --- |
| 0.01 | 5.514 | 5.055 | 5.156 | −409 ± 50 |
| 0.03 | 5.593 | 5.219 | 5.236 | −365 ± 8 |
| 0.1 | 5.765 | 5.395 | 5.448 | −343 ± 27 |
| 0.3 | 5.979 | 5.816 | 5.802 | −170 ± 7 |
| 1 | 7.040 | 6.706 | 6.705 | −334 ± 1 |
| 3 | 8.650 | 8.325 | 8.423 | −276 ± 49 |

The area in each window, in eV, shows how the motion changes the absorption there.

| Window (eV) | At rest | At 300 K |
| --- | --- | --- |
| 4.5 to 5.0 | 0.0000 | 0.0041 ± 0.0038 |
| 5.0 to 5.5 | 0.0076 | 0.1273 ± 0.0073 |
| 5.5 to 6.0 | 0.3031 | 0.2952 ± 0.0251 |
| 6.0 to 6.5 | 0.2356 | 0.3811 ± 0.0344 |
| 6.5 to 7.0 | 0.3915 | 0.4753 ± 0.0277 |
| 7.0 to 7.5 | 0.6416 | 0.5497 ± 0.0160 |
| 7.5 to 8.0 | 0.5618 | 0.6745 ± 0.0455 |
| 8.0 to 8.5 | 0.7120 | 0.6296 ± 0.0083 |
| 8.5 to 9.0 | 0.4586 | 0.5451 ± 0.0348 |
| 9.0 to 9.5 | 0.5749 | 0.5449 ± 0.0324 |

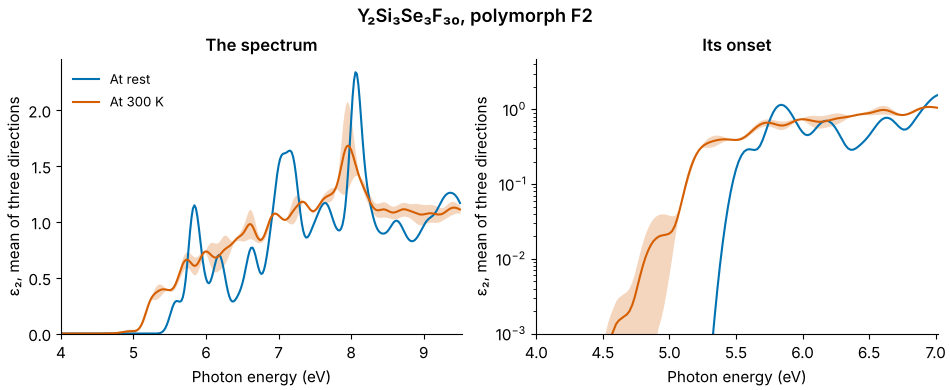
The imaginary part of the permittivity in a supercell of 114 atoms, at rest and displaced as at 300 K, on a linear and a logarithmic scale. The shading spans the two pairs of arrangements. Both curves have the same Gaussian smearing of 0.1 eV.

### Limits

The mesh's least gap at rest is 5.53 eV, against 5.53 eV at the wave vectors where the gap's shift is followed. A mesh this coarse can leave false peaks in either curve, and no finer one was tried.

The smallest areas can follow the smearing's tail and each arrangement's outermost levels, whose least gaps on the mesh are 4.48, 4.57, 4.94 and 4.98 eV. Those depend on the supercell's size, so these shifts aren't the gap's.

Electrons and holes don't interact, the gap is that of r²SCAN+rVV10, and spin–orbit coupling, thermal expansion and polar waves longer than the supercell are left out.

The bars are half the difference between two pairs of arrangements, and at least one in the last digit. They cover sampling alone, and two pairs can agree by chance.

The displacements are those of PET-MAD's harmonic phonons, and DFT's restoring work on them is 1.15 times the harmonic one.

### Wall time and hardware

VASP, r²SCAN+rVV10, self-consistent density and optical spectrum of a supercell of 114 atoms: a median of 28 min of wall time each (18 to 34 over 5 runs, to the nearest minute), on 60 virtual x86-64 CPUs of shared hosts, with one rank on each or on every other one
